# The vibrations of KRb4Mg9Au4H27

The nominal charges in KRb4Mg9Au4H27 are K +1, Rb +1, Mg +2, Au +1 and H -1. These are the harmonic vibrations of its low states, in a learned interatomic potential.

## S1, at 0.0 meV/atom

Harmonic phonons, in a supercell of 45 atoms: the mean frequency is 19.80 THz and the highest 63.90 THz.
At the few wave vectors tested for instability, no mode lies below 0.3i THz.
The zero-point energy is 122.8 meV/atom. The vibrational free energy is 90.4 meV/atom at 300 K and -95.0 at 900 K, with entropies of 2.27 and 4.66 k per atom.

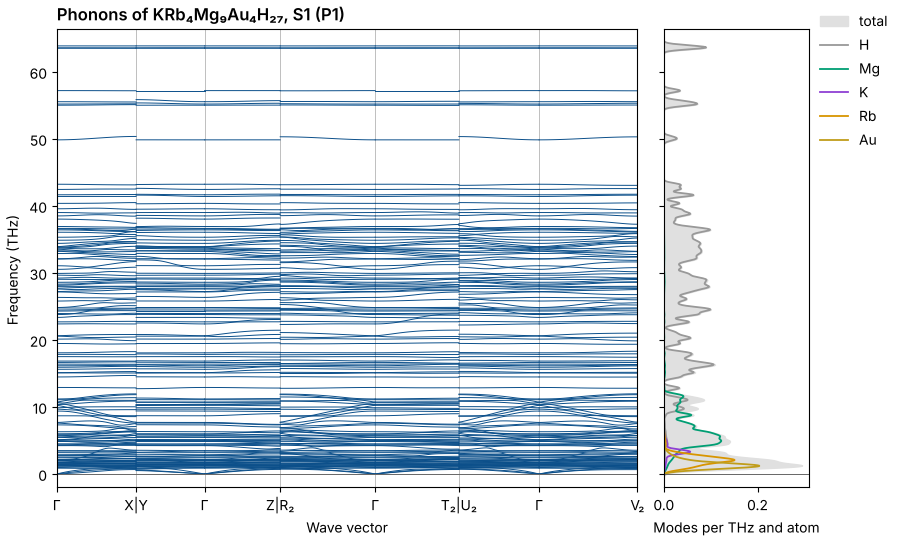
The phonon dispersion of S1, the lowest state, and its density of states by element, from finite displacements in a supercell of 360 atoms in the learned potential, with no splitting of longitudinal and transverse optical modes at Γ. No branch is imaginary. The top tenth of the frequency range, which ends near 63.9 THz, is 100% H by kinetic energy, and the lowest 15% of the modes are 53% Au and 40% Rb.

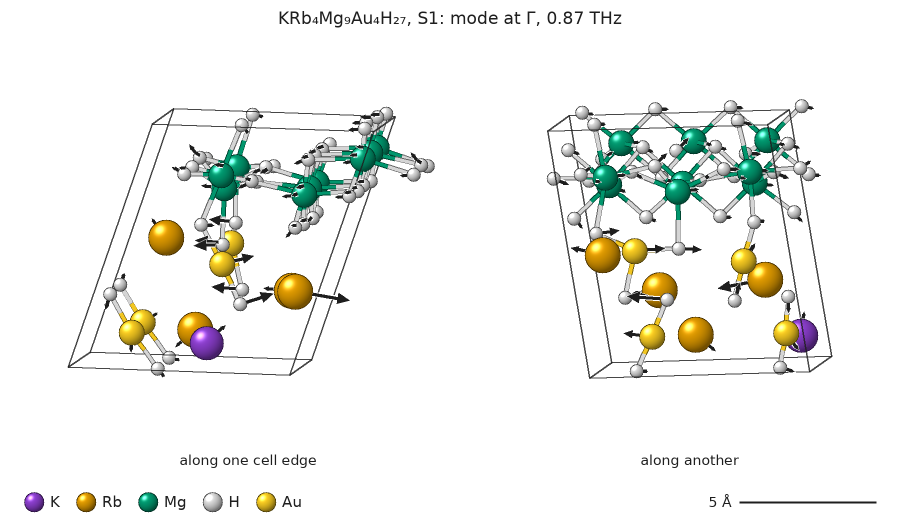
The lowest optical mode at Γ, in S1: 0.87 THz (29 cm⁻¹). By kinetic energy it is 58% Au and 37% Rb. The arrows give the atoms' displacements, much enlarged and seen along two edges of the cell. Those under 15% of the largest are left out.

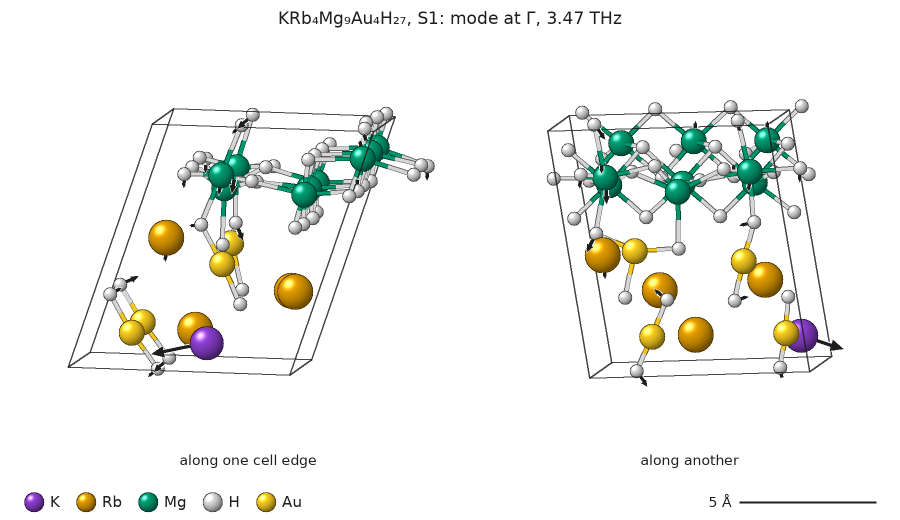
The mode at Γ in which K carries most of the motion, in S1: 3.47 THz (116 cm⁻¹). By kinetic energy it is 73% K and 12% Mg. The arrows give the atoms' displacements, much enlarged and seen along two edges of the cell. Those under 15% of the largest are left out.

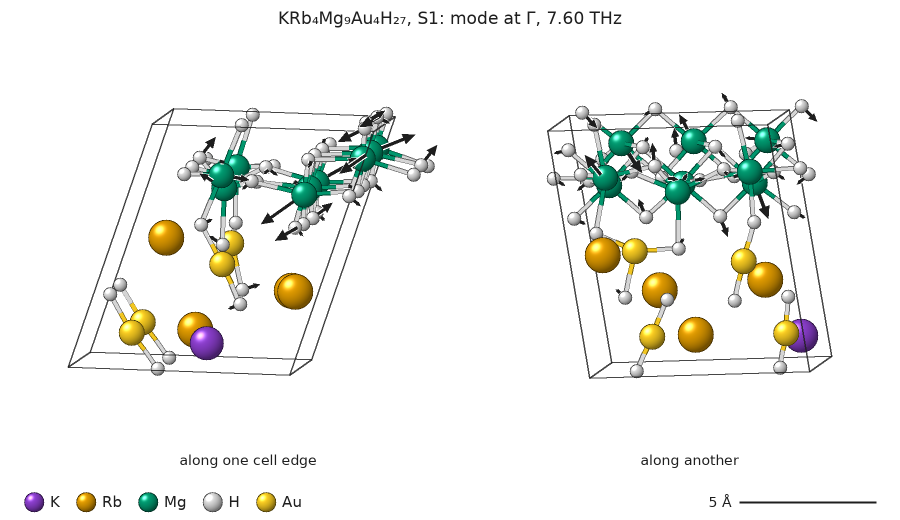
The mode at Γ in which Mg carries most of the motion, in S1: 7.60 THz (253 cm⁻¹). By kinetic energy it is 97% Mg. The arrows give the atoms' displacements, much enlarged and seen along two edges of the cell. Those under 15% of the largest are left out.

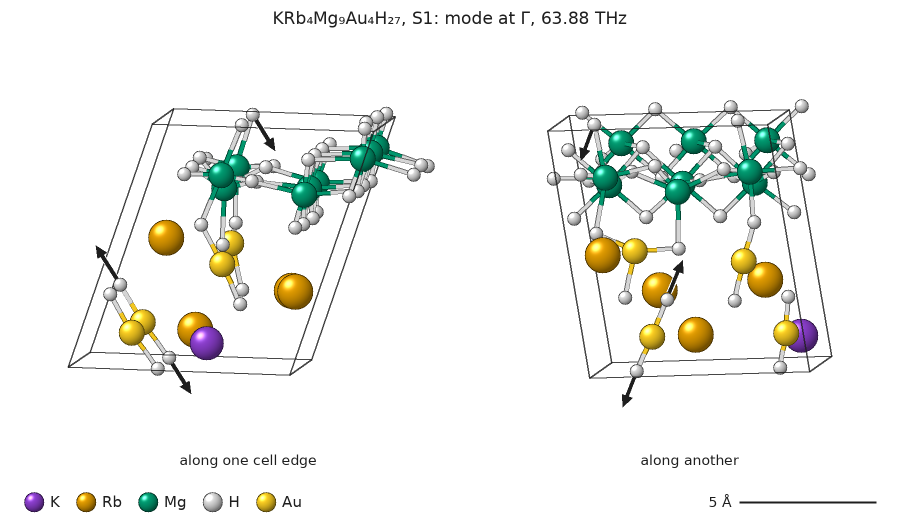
The highest mode at Γ, in S1: 63.88 THz (2131 cm⁻¹). By kinetic energy it is 100% H. The arrows give the atoms' displacements, much enlarged and seen along two edges of the cell. Those under 15% of the largest are left out.

## S2, at +0.4 meV/atom

Harmonic phonons, in a supercell of 45 atoms: the mean frequency is 19.83 THz and the highest 64.03 THz.
At the few wave vectors tested for instability, no mode lies below 0.3i THz.
The zero-point energy is 123.0 meV/atom. The vibrational free energy is 90.4 meV/atom at 300 K and -95.8 at 900 K, with entropies of 2.29 and 4.67 k per atom.

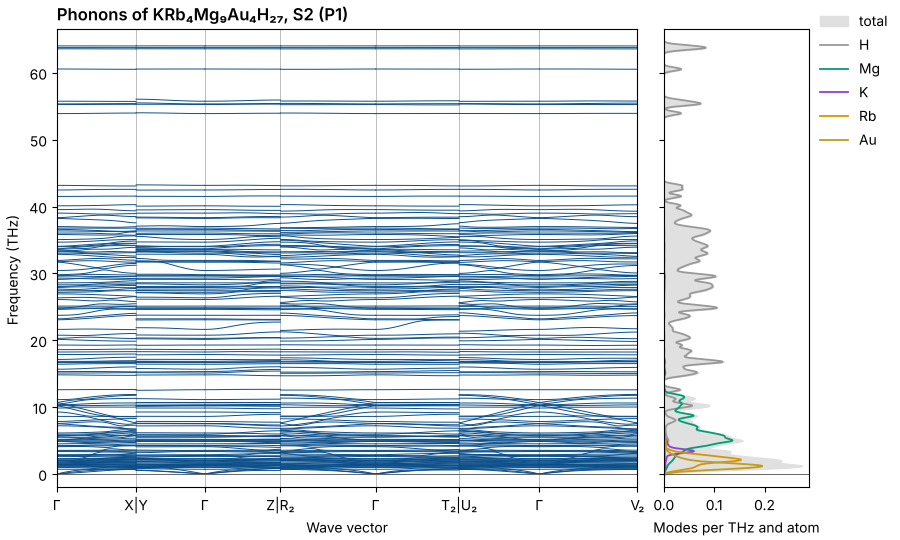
The phonon dispersion of S2, at +0.4 meV/atom, and its density of states by element, from finite displacements in a supercell of 360 atoms in the learned potential, with no splitting of longitudinal and transverse optical modes at Γ. No branch is imaginary. The top tenth of the frequency range, which ends near 64.0 THz, is 100% H by kinetic energy, and the lowest 15% of the modes are 54% Au and 39% Rb.

## S4, at +0.7 meV/atom

Harmonic phonons, in a supercell of 45 atoms: the mean frequency is 19.92 THz and the highest 63.13 THz.
This small supercell only interpolates most wave vectors, so imaginary modes in it are weak evidence of instability. They came out at q = (0.5, 0.5, 0), 0.37i THz (its cell is too large to follow).
The zero-point energy is 123.6 meV/atom. The vibrational free energy is 91.1 meV/atom at 300 K and -93.7 at 900 K, with entropies of 2.27 and 4.64 k per atom.

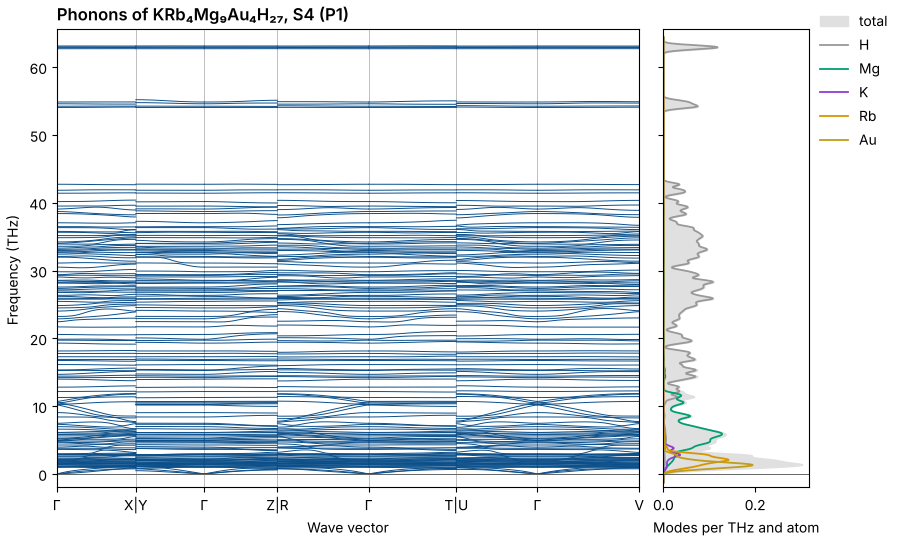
The phonon dispersion of S4, at +0.7 meV/atom, and its density of states by element, from finite displacements in a supercell of 360 atoms in the learned potential, with no splitting of longitudinal and transverse optical modes at Γ. No branch is imaginary. The search's smaller supercell had given 0.37i THz at q = (0.5, 0.5, 0), which this one doesn't bear out. The top tenth of the frequency range, which ends near 63.1 THz, is 100% H by kinetic energy, and the lowest 15% of the modes are 53% Au and 37% Rb.
